# Infrared spectrum and reflectivity: K2Na2Ca10Ag3HgCl28, polymorph F1

The nominal charges in K2Na2Ca10Ag3HgCl28 are K +1, Na +1, Ca +2, Ag +1, Hg +1 and Cl -1.

The state of this polymorph that was run is F1-1.

## The lines

A vibration absorbs infrared light if it moves charge. Its dipole p is the sum over the atoms of the Born charge times the mass-weighted eigenvector over the root of the mass. The modes are from r²SCAN+rVV10 and the Born charges from HSE06, both in our DFT code. A line's strength, averaged over directions, is 974.88 |p|² in km/mol of cells, with p in e/√amu. For the strongest, at 215 cm⁻¹ (A), that is 974.88 × 0.91905 = 896.0 km/mol, and the cell holds one formula unit.

The log of the vibrations tells of the spins.

| cm⁻¹ | µm | Symmetry | Strength (km/mol per formula unit) | Share of all (%) | Share along x, y, z (%) | Kinetic energy and motion |
| --- | --- | --- | --- | --- | --- | --- |
| 29.3 | 341.3 | A | 20.1 | 0.2 | 3 8 89 | Hg 69%, Cl 16% |
| 30.6 | 327.1 | A | 6.35 | 0.1 | 26 6 68 | Hg 61%, Ag 16%, Cl 16% |
| 33.9 | 295.4 | A | 4.52 | 0.1 | 57 41 2 | Ag 43%, Cl 31% |
| 36.3 | 275.8 | A | 1.14 | 0.0 | 3 43 54 | Ag 56%, Hg 26% |
| 39.1 | 256.0 | A | 3.48 | 0.0 | 19 56 24 | Ag 56%, Cl 21% |
| 41.1 | 243.5 | A | 16.0 | 0.2 | 4 0 96 | Ag 51%, Cl 33% |
| 41.9 | 238.7 | A | 6.74 | 0.1 | 0 39 61 | Ag 55%, Hg 20%, Cl 19% |
| 43.2 | 231.3 | A | 21.9 | 0.3 | 4 18 77 | Ag 40%, Cl 35% |
| 46.4 | 215.7 | A | 5.62 | 0.1 | 13 4 83 | Ag 48%, Cl 30% |
| 51.6 | 193.8 | A | 6.43 | 0.1 | 12 31 57 | Cl 48%, Ca 19% |
| 52.4 | 190.8 | A | 13.6 | 0.2 | 17 17 66 | Ag 55%, Cl 29% |
| 53.2 | 188.1 | A | 24.0 | 0.3 | 13 10 77 | Ag 45%, Cl 28% |
| 54.1 | 184.8 | A | 36.9 | 0.4 | 23 40 37 | Cl 51%, Ag 25%, Ca 15% |
| 55.4 | 180.5 | A | 2.92 | 0.0 | 88 0 12 | Cl 45%, Ag 28%, Ca 17% |
| 57.7 | 173.2 | A | 4.03 | 0.0 | 1 14 85 | Ag 40%, Cl 34%, Ca 16% |
| 60.2 | 166.1 | A | 24.3 | 0.3 | 37 58 5 | Cl 50%, Ag 25%, Ca 16% |
| 60.5 | 165.2 | A | 0.488 | 0.0 | 84 16 0 | Cl 48%, Ag 17%, Ca 16% |
| 63.4 | 157.7 | A | 12.6 | 0.1 | 66 1 33 | Cl 62%, Ca 16% |
| 64.4 | 155.3 | A | 15.7 | 0.2 | 42 16 42 | Cl 59%, Ca 19% |
| 66.1 | 151.3 | A | 8.33 | 0.1 | 9 0 91 | Cl 55%, Ca 16% |
| 68.5 | 145.9 | A | 16.2 | 0.2 | 13 8 80 | Cl 52%, Ca 17%, Na 16% |
| 70.6 | 141.7 | A | 0.631 | 0.0 | 53 36 12 | Cl 76% |
| 71.0 | 140.8 | A | 2.74 | 0.0 | 74 26 0 | Cl 84% |
| 75.6 | 132.3 | A | 4.93 | 0.1 | 3 93 3 | Cl 58%, Ca 27% |
| 76.2 | 131.2 | A | 5.64 | 0.1 | 7 1 91 | Cl 58%, Ca 18% |
| 79.3 | 126.1 | A | 10.3 | 0.1 | 70 14 15 | Cl 58%, Ca 27% |
| 81.0 | 123.4 | A | 10.2 | 0.1 | 21 28 51 | Cl 78% |
| 82.0 | 121.9 | A | 29.2 | 0.3 | 67 9 24 | Cl 63%, Ca 16% |
| 82.7 | 120.9 | A | 3.78 | 0.0 | 59 1 39 | Cl 61%, Ca 18% |
| 85.8 | 116.5 | A | 7.64 | 0.1 | 9 17 73 | Cl 68%, Ca 20% |
| 86.9 | 115.1 | A | 46.6 | 0.5 | 33 46 21 | Cl 74%, Ca 15% |
| 87.8 | 113.9 | A | 10.2 | 0.1 | 11 5 84 | Cl 66%, K 18% |
| 90.1 | 111.0 | A | 0.799 | 0.0 | 21 73 7 | Cl 71%, Ca 16% |
| 90.8 | 110.2 | A | 31.6 | 0.4 | 94 3 4 | Cl 70%, Ca 21% |
| 91.4 | 109.4 | A | 38.9 | 0.5 | 93 2 5 | Cl 75% |
| 93.0 | 107.6 | A | 9.23 | 0.1 | 2 97 1 | Cl 71%, Ca 20% |
| 93.5 | 106.9 | A | 6.39 | 0.1 | 42 32 26 | Cl 76%, Ca 16% |
| 98.0 | 102.1 | A | 10.0 | 0.1 | 34 3 63 | Cl 68%, Ca 17% |
| 98.7 | 101.3 | A | 0.713 | 0.0 | 11 47 42 | Cl 71% |
| 100.2 | 99.8 | A | 19.5 | 0.2 | 18 8 74 | Cl 76% |
| 101.4 | 98.6 | A | 5.35 | 0.1 | 25 75 0 | Cl 68% |
| 102.2 | 97.8 | A | 5.56 | 0.1 | 90 1 9 | Cl 66% |
| 104.1 | 96.1 | A | 17.8 | 0.2 | 80 1 19 | Cl 79% |
| 105.1 | 95.1 | A | 117 | 1.4 | 0 22 78 | Cl 61%, K 15% |
| 107.4 | 93.1 | A | 41.6 | 0.5 | 71 6 24 | Cl 71% |
| 109.0 | 91.8 | A | 35.9 | 0.4 | 0 15 85 | Cl 59%, K 20% |
| 110.4 | 90.5 | A | 23.9 | 0.3 | 13 4 83 | Cl 56%, K 21%, Ca 21% |
| 111.5 | 89.7 | A | 24.5 | 0.3 | 22 3 74 | Cl 72%, Ca 21% |
| 112.6 | 88.8 | A | 54.2 | 0.6 | 85 6 9 | Cl 71% |
| 116.2 | 86.0 | A | 2.25 | 0.0 | 0 1 99 | Cl 59%, K 20%, Ca 18% |
| 117.1 | 85.4 | A | 45.9 | 0.5 | 4 80 16 | Cl 73% |
| 118.6 | 84.3 | A | 71.0 | 0.8 | 14 73 13 | Cl 76%, Ca 16% |
| 121.1 | 82.6 | A | 21.4 | 0.3 | 4 59 38 | Cl 72%, Ca 16% |
| 121.5 | 82.3 | A | 15.3 | 0.2 | 38 17 45 | Cl 60% |
| 123.5 | 81.0 | A | 17.0 | 0.2 | 76 2 22 | Cl 72%, Ca 16% |
| 124.4 | 80.4 | A | 41.0 | 0.5 | 73 24 3 | Cl 74% |
| 124.9 | 80.0 | A | 7.25 | 0.1 | 37 62 1 | Cl 79% |
| 128.0 | 78.1 | A | 70.6 | 0.8 | 44 53 3 | Cl 70% |
| 129.3 | 77.3 | A | 46.2 | 0.5 | 30 45 25 | Cl 75% |
| 129.6 | 77.2 | A | 11.5 | 0.1 | 10 86 5 | Cl 69%, Ca 22% |
| 132.4 | 75.5 | A | 129 | 1.5 | 0 66 34 | Cl 62%, Ca 24% |
| 134.0 | 74.6 | A | 49.9 | 0.6 | 9 62 29 | Cl 73%, Ca 18% |
| 136.5 | 73.3 | A | 82.1 | 1.0 | 36 8 56 | Cl 69% |
| 138.3 | 72.3 | A | 17.0 | 0.2 | 89 10 1 | Cl 72% |
| 138.8 | 72.1 | A | 11.7 | 0.1 | 55 0 44 | Cl 77% |
| 141.4 | 70.7 | A | 121 | 1.4 | 78 2 20 | Cl 64%, Na 15%; stretches Ag–Cl |
| 143.6 | 69.6 | A | 14.2 | 0.2 | 40 52 8 | Cl 65%, Ca 18% |
| 144.4 | 69.3 | A | 35.9 | 0.4 | 5 31 64 | Cl 63%, Ca 24% |
| 147.8 | 67.6 | A | 41.3 | 0.5 | 0 0 99 | Cl 60%, Ca 20% |
| 149.5 | 66.9 | A | 69.8 | 0.8 | 17 2 81 | Cl 70%, Ca 16% |
| 150.5 | 66.4 | A | 24.7 | 0.3 | 1 88 10 | Cl 52%, Ca 20%, K 20% |
| 151.7 | 65.9 | A | 60.1 | 0.7 | 20 44 36 | Cl 65%, Na 17%, Ca 17% |
| 153.1 | 65.3 | A | 52.1 | 0.6 | 14 84 2 | Cl 74% |
| 155.7 | 64.2 | A | 123 | 1.5 | 0 1 99 | Cl 67%, Ca 20% |
| 157.1 | 63.6 | A | 57.4 | 0.7 | 35 23 42 | Cl 55%, Na 25% |
| 158.6 | 63.1 | A | 110 | 1.3 | 33 62 5 | Cl 57%, Na 31% |
| 160.2 | 62.4 | A | 28.0 | 0.3 | 55 13 31 | Cl 71% |
| 161.4 | 61.9 | A | 3.04 | 0.0 | 62 31 7 | Cl 64%, Ca 16%, Na 15% |
| 164.1 | 60.9 | A | 126 | 1.5 | 52 30 19 | Cl 78% |
| 165.0 | 60.6 | A | 37.7 | 0.4 | 23 73 4 | Cl 76% |
| 166.6 | 60.0 | A | 102 | 1.2 | 11 9 80 | Cl 77% |
| 167.8 | 59.6 | A | 59.9 | 0.7 | 53 21 25 | Cl 84% |
| 169.4 | 59.0 | A | 82.8 | 1.0 | 38 56 6 | Cl 86% |
| 171.1 | 58.5 | A | 14.7 | 0.2 | 6 12 82 | Cl 63%, K 22% |
| 172.7 | 57.9 | A | 16.0 | 0.2 | 0 100 0 | Cl 71%, K 17% |
| 174.6 | 57.3 | A | 21.7 | 0.3 | 0 82 17 | Cl 77%, Ca 15% |
| 175.4 | 57.0 | A | 117 | 1.4 | 49 42 9 | Cl 79% |
| 176.9 | 56.5 | A | 5.74 | 0.1 | 97 3 0 | Cl 84% |
| 178.5 | 56.0 | A | 7.10 | 0.1 | 25 22 52 | Cl 76% |
| 179.4 | 55.7 | A | 3.36 | 0.0 | 36 63 2 | Cl 74% |
| 182.8 | 54.7 | A | 33.2 | 0.4 | 5 0 95 | Cl 84% |
| 183.2 | 54.6 | A | 63.3 | 0.7 | 53 13 35 | Cl 86% |
| 187.2 | 53.4 | A | 19.8 | 0.2 | 24 65 10 | Cl 82% |
| 189.1 | 52.9 | A | 6.54 | 0.1 | 27 0 73 | Cl 88%; stretches Ca–Cl |
| 190.7 | 52.4 | A | 55.5 | 0.7 | 59 41 0 | Cl 78%; stretches Ca–Cl |
| 191.2 | 52.3 | A | 29.0 | 0.3 | 14 86 0 | Cl 86%; stretches Ca–Cl |
| 191.5 | 52.2 | A | 19.7 | 0.2 | 100 0 0 | Cl 75%; stretches Ca–Cl |
| 194.4 | 51.4 | A | 25.2 | 0.3 | 12 85 3 | Cl 78%, Ca 16%; stretches Ca–Cl |
| 198.8 | 50.3 | A | 44.7 | 0.5 | 42 52 5 | Cl 73%, Ca 22%; stretches Ca–Cl |
| 200.8 | 49.8 | A | 199 | 2.4 | 10 81 8 | Cl 64%, Ca 35%; stretches Ca–Cl |
| 202.5 | 49.4 | A | 67.9 | 0.8 | 68 1 30 | Cl 77%, Ca 21%; stretches Ca–Cl |
| 205.5 | 48.7 | A | 27.0 | 0.3 | 96 3 1 | Cl 72%, Ca 25%; stretches Ca–Cl |
| 207.4 | 48.2 | A | 47.6 | 0.6 | 3 96 1 | Cl 69%, Ca 26%; stretches Ca–Cl |
| 208.8 | 47.9 | A | 126 | 1.5 | 35 41 24 | Cl 72%, Ca 27%; stretches Ca–Cl |
| 211.2 | 47.4 | A | 108 | 1.3 | 99 0 1 | Cl 69%, Ca 30%; stretches Ca–Cl |
| 211.6 | 47.3 | A | 29.6 | 0.3 | 48 39 13 | Cl 76%, Ca 21%; stretches Ca–Cl |
| 213.7 | 46.8 | A | 163 | 1.9 | 28 40 32 | Cl 67%, Ca 29%; stretches Ca–Cl |
| 214.6 | 46.6 | A | 896 | 10.6 | 49 51 0 | Ca 54%, Cl 46%; stretches Ca–Cl |
| 217.3 | 46.0 | A | 14.5 | 0.2 | 32 64 4 | Cl 59%, Ca 40%; stretches Ca–Cl |
| 219.9 | 45.5 | A | 41.1 | 0.5 | 10 1 89 | Cl 64%, Ca 34%; stretches Ca–Cl |
| 220.7 | 45.3 | A | 90.4 | 1.1 | 0 98 2 | Cl 53%, Ca 47%; stretches Ca–Cl |
| 222.0 | 45.0 | A | 94.8 | 1.1 | 15 61 24 | Cl 59%, Ca 35%; stretches Ca–Cl |
| 225.5 | 44.3 | A | 104 | 1.2 | 91 9 0 | Cl 78%, Ca 22%; stretches Ca–Cl |
| 229.0 | 43.7 | A | 51.8 | 0.6 | 64 21 16 | Cl 47%, Ca 30%, Na 22%; stretches Ca–Cl |
| 233.7 | 42.8 | A | 38.2 | 0.5 | 63 17 20 | Cl 46%, Ca 44%; stretches Ca–Cl |
| 239.7 | 41.7 | A | 73.4 | 0.9 | 83 0 17 | Ca 49%, Cl 35%; stretches Ca–Cl |
| 241.8 | 41.4 | A | 16.7 | 0.2 | 55 0 45 | Cl 52%, Ca 46%; stretches Ca–Cl |
| 246.1 | 40.6 | A | 632 | 7.5 | 35 2 63 | Cl 51%, Ca 48%; stretches Ca–Cl |
| 246.7 | 40.5 | A | 147 | 1.7 | 0 17 83 | Cl 49%, Ca 49%; stretches Ca–Cl |
| 248.7 | 40.2 | A | 55.2 | 0.7 | 16 24 60 | Cl 51%, Ca 48%; stretches Ca–Cl |
| 249.1 | 40.1 | A | 400 | 4.7 | 2 0 98 | Cl 50%, Ca 50%; stretches Ca–Cl |
| 250.0 | 40.0 | A | 294 | 3.5 | 73 5 22 | Cl 55%, Ca 45%; stretches Ca–Cl |
| 251.7 | 39.7 | A | 214 | 2.5 | 74 8 18 | Cl 51%, Ca 49%; stretches Ca–Cl |
| 253.2 | 39.5 | A | 109 | 1.3 | 18 70 13 | Ca 54%, Cl 45%; stretches Ca–Cl |
| 255.7 | 39.1 | A | 167 | 2.0 | 1 56 43 | Ca 53%, Cl 47%; stretches Ca–Cl |
| 256.5 | 39.0 | A | 91.9 | 1.1 | 3 84 14 | Ca 57%, Cl 43%; stretches Ca–Cl |
| 257.5 | 38.8 | A | 244 | 2.9 | 30 62 8 | Cl 52%, Ca 47%; stretches Ca–Cl |
| 259.7 | 38.5 | A | 222 | 2.6 | 7 76 17 | Ca 55%, Cl 44%; stretches Ca–Cl |
| 261.9 | 38.2 | A | 73.1 | 0.9 | 30 49 21 | Ca 50%, Cl 48%; stretches Ca–Cl |
| 264.8 | 37.8 | A | 172 | 2.0 | 44 3 53 | Ca 51%, Cl 47%; stretches Ca–Cl |
| 268.4 | 37.3 | A | 117 | 1.4 | 1 73 26 | Ca 67%, Cl 32%; stretches Ca–Cl |
| 270.3 | 37.0 | A | 29.2 | 0.3 | 67 0 33 | Ca 52%, Cl 46%; stretches Ca–Cl |
| 271.8 | 36.8 | A | 76.2 | 0.9 | 8 72 20 | Ca 57%, Cl 41%; stretches Ca–Cl |
| 276.7 | 36.1 | A | 68.3 | 0.8 | 41 53 6 | Ca 54%, Cl 45%; stretches Ca–Cl |
| 281.6 | 35.5 | A | 80.7 | 1.0 | 36 6 59 | Ca 56%, Cl 44%; stretches Ca–Cl |

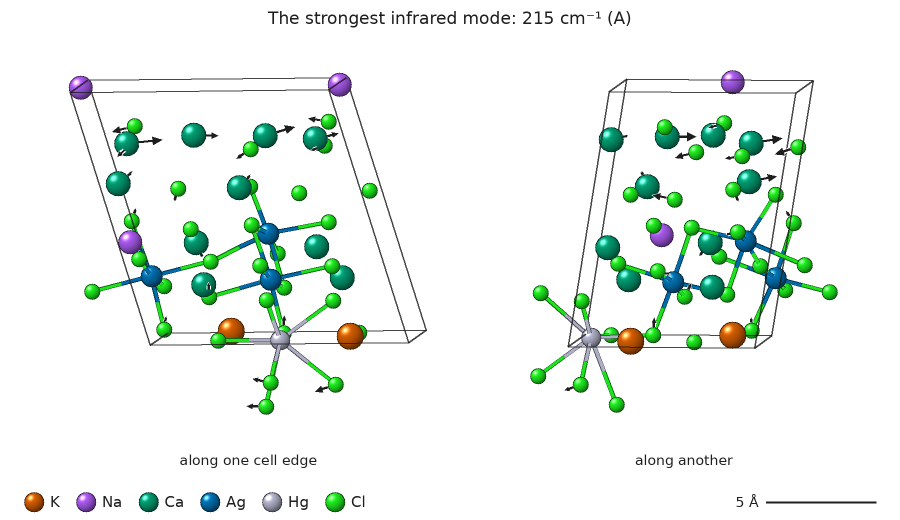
The strongest infrared mode of polymorph F1 of K2Na2Ca10Ag3HgCl28, at 215 cm⁻¹ (A). Its kinetic energy and motion: Ca 54%, Cl 46%; stretches Ca–Cl. The arrows give the atoms' displacements, much enlarged and seen along two edges of the cell. Those under 15% of the largest are left out.

## The spectrum

A line's oscillator tensor is S(αβ) = 4π(e²/4πε₀) p(α) p(β)/V, with e²/4πε₀ = 14.400 eV Å and V = 1174.05 Å³, times 521.47² to put it in cm⁻². With ε∞, from the permittivity's run, in the last row:

| cm⁻¹ | S xx | yy | zz | yz | xz | xy |
| --- | --- | --- | --- | --- | --- | --- |
| 29.3 | 22 | 70 | 771 | -233 | -130 | 39 |
| 30.6 | 70 | 18 | 185 | 57 | 114 | 35 |
| 33.9 | 110 | 80 | 4 | 17 | -20 | -94 |
| 36.3 | 1 | 21 | 27 | 24 | 6 | 5 |
| 39.1 | 29 | 84 | 37 | -55 | 33 | -49 |
| 41.1 | 27 | 3 | 659 | 42 | -132 | -8 |
| 41.9 | 0 | 112 | 178 | -141 | -2 | 2 |
| 43.2 | 41 | 173 | 727 | 354 | 173 | 84 |
| 46.4 | 31 | 9 | 201 | -43 | -79 | 17 |
| 51.6 | 34 | 86 | 157 | -116 | 73 | -54 |
| 52.4 | 99 | 99 | 385 | -195 | -195 | 99 |
| 53.2 | 132 | 104 | 796 | -288 | 324 | -117 |
| 54.1 | 371 | 634 | 582 | -607 | -465 | 485 |
| 55.4 | 110 | 0 | 16 | 0 | 41 | 0 |
| 57.7 | 1 | 25 | 147 | 61 | 12 | 5 |
| 60.2 | 383 | 605 | 55 | -183 | 146 | -481 |
| 60.5 | 18 | 3 | 0 | 0 | 1 | -8 |
| 63.4 | 358 | 5 | 177 | -29 | 252 | -42 |
| 64.4 | 281 | 107 | 286 | -175 | -283 | 173 |
| 66.1 | 31 | 0 | 327 | 7 | 100 | 2 |
| 68.5 | 89 | 52 | 554 | 170 | 222 | 68 |
| 70.6 | 14 | 10 | 3 | 6 | -7 | -12 |
| 71.0 | 87 | 30 | 0 | 3 | 4 | 51 |
| 75.6 | 7 | 198 | 7 | -36 | -7 | 38 |
| 76.2 | 18 | 4 | 221 | 28 | 63 | 8 |
| 79.3 | 310 | 63 | 68 | 65 | 145 | 140 |
| 81.0 | 93 | 122 | 225 | -165 | -144 | 106 |
| 82.0 | 842 | 114 | 299 | -185 | 502 | -310 |
| 82.7 | 96 | 2 | 64 | -12 | -78 | 14 |
| 85.8 | 31 | 57 | 240 | 117 | 86 | 42 |
| 86.9 | 660 | 931 | 412 | -619 | -521 | 784 |
| 87.8 | 48 | 20 | 370 | -87 | 134 | -31 |
| 90.1 | 7 | 25 | 2 | -8 | -4 | 13 |
| 90.8 | 1272 | 34 | 51 | 42 | -255 | -208 |
| 91.4 | 1564 | 33 | 77 | -50 | 348 | -226 |
| 93.0 | 9 | 383 | 5 | -43 | 7 | -59 |
| 93.5 | 115 | 87 | 72 | -79 | -91 | 100 |
| 98.0 | 148 | 11 | 272 | -55 | -201 | 40 |
| 98.7 | 3 | 14 | 13 | -14 | -7 | 7 |
| 100.2 | 149 | 68 | 622 | 205 | 305 | 100 |
| 101.4 | 58 | 172 | 1 | -10 | 6 | -100 |
| 102.2 | 215 | 3 | 21 | -8 | 67 | -26 |
| 104.1 | 607 | 8 | 149 | 34 | -301 | -69 |
| 105.1 | 24 | 1092 | 3910 | 2066 | 305 | 161 |
| 107.4 | 1263 | 98 | 428 | 205 | 735 | 353 |
| 109.0 | 0 | 226 | 1318 | 546 | 1 | 0 |
| 110.4 | 135 | 37 | 853 | 178 | -340 | -71 |
| 111.5 | 234 | 35 | 786 | -166 | -429 | 91 |
| 112.6 | 1976 | 139 | 217 | -174 | 654 | -524 |
| 116.2 | 0 | 1 | 96 | -8 | 0 | 0 |
| 117.1 | 73 | 1583 | 319 | 710 | -153 | -341 |
| 118.6 | 428 | 2235 | 389 | 932 | 408 | 978 |
| 121.1 | 34 | 539 | 348 | -433 | -109 | 136 |
| 121.5 | 251 | 113 | 293 | -182 | 271 | -168 |
| 123.5 | 557 | 14 | 161 | 47 | -300 | -88 |
| 124.4 | 1295 | 422 | 46 | 140 | 245 | 739 |
| 124.9 | 116 | 194 | 2 | 18 | 14 | 150 |
| 128.0 | 1339 | 1618 | 77 | -353 | 321 | -1472 |
| 129.3 | 595 | 893 | 498 | -667 | 544 | -729 |
| 129.6 | 48 | 424 | 23 | 98 | 33 | 143 |
| 132.4 | 19 | 3649 | 1879 | 2619 | 190 | 264 |
| 134.0 | 196 | 1320 | 630 | 912 | -352 | -509 |
| 136.5 | 1287 | 266 | 1975 | 724 | 1594 | 585 |
| 138.3 | 650 | 76 | 6 | 21 | -61 | -223 |
| 138.8 | 278 | 2 | 222 | 21 | -249 | -24 |
| 141.4 | 4043 | 83 | 1056 | -297 | 2066 | -581 |
| 143.6 | 243 | 320 | 46 | 122 | 106 | 279 |
| 144.4 | 79 | 484 | 983 | 689 | -278 | -195 |
| 147.8 | 6 | 5 | 1764 | 98 | -102 | -6 |
| 149.5 | 512 | 47 | 2443 | -338 | -1119 | 155 |
| 150.5 | 15 | 938 | 110 | -321 | -41 | 119 |
| 151.7 | 527 | 1133 | 923 | -1023 | -697 | 772 |
| 153.1 | 306 | 1883 | 50 | 307 | -124 | -759 |
| 155.7 | 18 | 31 | 5246 | -401 | 311 | -24 |
| 157.1 | 861 | 576 | 1030 | -770 | -942 | 704 |
| 158.6 | 1586 | 2936 | 221 | -806 | 593 | -2158 |
| 160.2 | 665 | 162 | 377 | -248 | -501 | 329 |
| 161.4 | 81 | 40 | 9 | -19 | -27 | 57 |
| 164.1 | 2804 | 1626 | 1008 | 1280 | 1681 | 2135 |
| 165.0 | 380 | 1179 | 63 | 273 | -155 | -670 |
| 166.6 | 467 | 406 | 3517 | 1194 | 1282 | 435 |
| 167.8 | 1375 | 552 | 648 | 598 | -944 | -871 |
| 169.4 | 1349 | 1998 | 215 | 655 | 538 | 1642 |
| 171.1 | 37 | 75 | 521 | -198 | -138 | 53 |
| 172.7 | 1 | 684 | 2 | -35 | -1 | 26 |
| 174.6 | 3 | 769 | 162 | -353 | -22 | 47 |
| 175.4 | 2452 | 2095 | 475 | -998 | -1080 | 2267 |
| 176.9 | 240 | 7 | 0 | -1 | 4 | -40 |
| 178.5 | 77 | 68 | 160 | -104 | -111 | 73 |
| 179.4 | 52 | 90 | 2 | -14 | 11 | -68 |
| 182.8 | 71 | 2 | 1355 | -55 | -311 | 13 |
| 183.2 | 1430 | 349 | 943 | 574 | 1161 | 707 |
| 187.2 | 209 | 558 | 86 | 219 | -134 | -341 |
| 189.1 | 75 | 1 | 205 | -16 | -124 | 10 |
| 190.7 | 1398 | 986 | 0 | 5 | 6 | 1174 |
| 191.2 | 173 | 1072 | 0 | 13 | 5 | 430 |
| 191.5 | 846 | 0 | 0 | 0 | 6 | -20 |
| 194.4 | 130 | 919 | 35 | 179 | 67 | 345 |
| 198.8 | 814 | 1003 | 104 | 323 | -291 | -903 |
| 200.8 | 861 | 6987 | 726 | 2253 | 791 | 2453 |
| 202.5 | 1999 | 35 | 885 | -176 | 1330 | -264 |
| 205.5 | 1113 | 32 | 15 | 22 | 131 | 187 |
| 207.4 | 58 | 1975 | 14 | -167 | -29 | 339 |
| 208.8 | 1887 | 2232 | 1303 | -1705 | -1568 | 2052 |
| 211.2 | 4579 | 11 | 54 | -24 | -498 | 224 |
| 211.6 | 609 | 495 | 166 | -287 | -318 | 549 |
| 213.7 | 1963 | 2825 | 2218 | -2503 | -2086 | 2355 |
| 214.6 | 18706 | 19810 | 3 | 233 | -226 | -19250 |
| 217.3 | 201 | 400 | 23 | -97 | 69 | -284 |
| 219.9 | 179 | 14 | 1576 | -148 | 532 | -50 |
| 220.7 | 4 | 3795 | 87 | -574 | -19 | 123 |
| 222.0 | 611 | 2486 | 978 | -1559 | 773 | -1232 |
| 225.5 | 4098 | 384 | 2 | 27 | 88 | 1254 |
| 229.0 | 1424 | 457 | 347 | -398 | -702 | 806 |
| 233.7 | 1037 | 271 | 334 | -301 | -588 | 530 |
| 239.7 | 2631 | 2 | 524 | -28 | -1174 | 63 |
| 241.8 | 396 | 1 | 320 | -13 | -356 | 14 |
| 246.1 | 9499 | 470 | 17208 | -2845 | -12785 | 2114 |
| 246.7 | 2 | 1073 | 5250 | 2374 | 110 | 50 |
| 248.7 | 375 | 579 | 1420 | 907 | 730 | 466 |
| 249.1 | 269 | 11 | 16911 | 434 | -2135 | -55 |
| 250.0 | 9173 | 628 | 2819 | 1331 | 5085 | 2400 |
| 251.7 | 6845 | 726 | 1619 | -1084 | 3329 | -2229 |
| 253.2 | 826 | 3245 | 597 | 1392 | 702 | 1637 |
| 255.7 | 42 | 4067 | 3091 | -3546 | 359 | -411 |
| 256.5 | 101 | 3311 | 538 | -1335 | 233 | -579 |
| 257.5 | 3172 | 6513 | 806 | -2291 | 1599 | -4545 |
| 259.7 | 645 | 7292 | 1612 | 3428 | 1019 | 2169 |
| 261.9 | 944 | 1547 | 651 | -1004 | 784 | -1208 |
| 264.8 | 3249 | 198 | 3947 | 884 | 3581 | 802 |
| 268.4 | 65 | 3647 | 1305 | 2182 | -291 | -486 |
| 270.3 | 836 | 0 | 421 | -7 | 593 | -9 |
| 271.8 | 270 | 2364 | 641 | 1231 | 416 | 799 |
| 276.7 | 1205 | 1567 | 166 | 510 | 447 | 1374 |
| 281.6 | 1240 | 194 | 2037 | -628 | -1589 | 490 |
| ε∞ | 2.945 | 2.924 | 2.895 | 0.009 | 0.006 | -0.005 |

Each line is a damped oscillator, which adds S/(ω₀² − ω² − iγω) to ε∞. A harmonic calculation gives no γ, so for drawing and tabulating the curves it is set to 3 cm⁻¹ plus 2% of ω₀, which is a setting and not a result. The peaks' heights rest on that, and their areas don't. With the complex index N = √ε, the reflectivity at normal incidence is |(N − 1)/(N + 1)|² and the absorption coefficient is 4πω Im N, with ω in cm⁻¹. Where a line is strong enough for its longitudinal frequency to lie well above it compared with the damping, the real part of the permittivity along its polarisation is negative over much of the range between the two, so light of that polarisation is strongly reflected there (a reststrahlen band), with a peak reflectivity that depends on the assumed damping. The permittivity has off-diagonal entries, which mix the polarisations, so these curves from its diagonal are approximate.

| cm⁻¹ | ε xx (real, imaginary) | ε yy (real, imaginary) | ε zz (real, imaginary) | Reflectivity along x, y, z (%) | Mean absorption (cm⁻¹) |
| --- | --- | --- | --- | --- | --- |
| 4 | 7.68, 0.01 | 7.49, 0.01 | 9.68, 0.04 | 22.1 21.6 26.4 | 0.170 |
| 8 | 7.71, 0.02 | 7.52, 0.02 | 9.80, 0.08 | 22.1 21.7 26.6 | 0.720 |
| 12 | 7.76, 0.04 | 7.58, 0.04 | 10.02, 0.14 | 22.3 21.8 27.0 | 1.81 |
| 16 | 7.85, 0.06 | 7.67, 0.06 | 10.40, 0.24 | 22.5 22.0 27.7 | 3.85 |
| 20 | 7.98, 0.09 | 7.81, 0.10 | 11.05, 0.44 | 22.8 22.4 28.9 | 8.21 |
| 24 | 8.20, 0.16 | 8.06, 0.18 | 12.36, 1.07 | 23.3 22.9 31.2 | 21.3 |
| 28 | 8.59, 0.52 | 8.44, 0.68 | 14.37, 5.83 | 24.2 23.9 36.2 | 113 |
| 32 | 8.14, 1.02 | 8.08, 0.83 | 6.70, 3.74 | 23.4 23.1 23.6 | 137 |
| 36 | 7.69, 0.67 | 8.01, 0.90 | 9.88, 2.08 | 22.2 23.0 27.4 | 91.7 |
| 40 | 8.13, 0.64 | 8.25, 1.38 | 12.33, 5.89 | 23.2 23.8 34.1 | 196 |
| 44 | 8.34, 0.68 | 7.28, 1.62 | 5.46, 6.61 | 23.7 21.8 28.7 | 306 |
| 48 | 8.95, 0.77 | 8.24, 0.97 | 7.18, 3.17 | 25.0 23.6 23.5 | 176 |
| 52 | 9.73, 2.37 | 9.09, 2.99 | 8.96, 7.43 | 27.3 26.8 32.6 | 441 |
| 56 | 7.55, 2.33 | 6.15, 2.59 | 3.02, 4.26 | 23.1 20.5 21.0 | 464 |
| 60 | 8.26, 2.72 | 6.36, 3.08 | 5.16, 2.17 | 25.0 21.8 17.4 | 384 |
| 64 | 7.04, 3.07 | 5.80, 1.33 | 6.29, 3.27 | 23.1 17.8 22.0 | 395 |
| 68 | 7.05, 1.44 | 6.50, 0.79 | 5.17, 3.32 | 21.1 19.3 20.1 | 320 |
| 72 | 7.78, 1.09 | 7.08, 0.72 | 5.34, 1.42 | 22.6 20.7 16.7 | 192 |
| 76 | 9.08, 1.30 | 7.41, 1.12 | 6.61, 1.62 | 25.5 21.8 20.2 | 233 |
| 80 | 9.78, 3.14 | 7.87, 1.27 | 7.34, 2.10 | 28.1 22.9 22.4 | 370 |
| 84 | 8.46, 3.42 | 8.25, 1.73 | 7.16, 2.42 | 26.1 24.0 22.4 | 465 |
| 88 | 9.08, 4.73 | 6.84, 2.64 | 6.39, 2.92 | 28.8 22.0 21.6 | 671 |
| 92 | 4.79, 6.74 | 7.21, 1.89 | 7.16, 1.75 | 28.9 21.9 21.7 | 768 |
| 96 | 5.24, 2.45 | 7.34, 1.22 | 8.83, 2.04 | 18.2 21.6 25.4 | 437 |
| 100 | 6.98, 2.36 | 8.45, 1.48 | 9.91, 3.97 | 21.9 24.3 29.1 | 551 |
| 104 | 7.57, 3.42 | 8.92, 2.73 | 10.29, 8.45 | 24.6 26.2 35.1 | 997 |
| 108 | 6.94, 4.30 | 8.09, 2.42 | 4.48, 8.04 | 25.0 24.3 32.2 | 1240 |
| 112 | 6.38, 5.15 | 9.38, 2.41 | 2.16, 5.52 | 26.0 26.7 26.5 | 1274 |
| 116 | 5.49, 2.96 | 10.74, 5.20 | 3.73, 3.07 | 19.8 31.5 17.0 | 1034 |
| 120 | 6.88, 3.03 | 6.65, 6.00 | 4.55, 2.89 | 22.7 28.1 17.8 | 1149 |
| 124 | 6.91, 4.77 | 7.64, 4.46 | 5.23, 2.31 | 25.9 26.3 17.9 | 1107 |
| 128 | 5.69, 4.67 | 8.20, 6.75 | 6.97, 2.82 | 24.1 30.9 22.6 | 1361 |
| 132 | 5.91, 3.15 | 5.36, 8.53 | 7.15, 5.09 | 21.0 33.2 26.8 | 1695 |
| 136 | 7.24, 4.55 | 2.14, 4.73 | 5.42, 5.47 | 25.9 23.6 25.9 | 1773 |
| 140 | 6.09, 6.48 | 4.16, 2.51 | 5.41, 4.30 | 28.7 16.0 22.9 | 1549 |
| 144 | 2.80, 4.45 | 5.67, 2.71 | 6.20, 4.82 | 21.8 19.7 25.1 | 1551 |
| 148 | 4.57, 2.70 | 7.12, 3.15 | 6.23, 6.94 | 17.3 23.3 29.9 | 1505 |
| 152 | 5.52, 2.96 | 6.66, 5.52 | 4.41, 6.89 | 19.9 27.1 29.3 | 1898 |
| 156 | 6.59, 3.69 | 5.93, 5.13 | 2.30, 8.67 | 23.3 25.5 35.5 | 2286 |
| 160 | 5.79, 4.77 | 4.61, 5.34 | 0.87, 4.95 | 24.5 25.0 27.4 | 2326 |
| 164 | 5.34, 5.73 | 5.03, 5.40 | 2.48, 5.09 | 26.5 25.4 24.5 | 2378 |
| 168 | 3.73, 5.20 | 4.15, 5.22 | 0.14, 5.26 | 24.4 24.5 31.2 | 2729 |
| 172 | 3.72, 3.64 | 3.77, 4.54 | 0.38, 2.84 | 19.0 22.2 20.6 | 2169 |
| 176 | 3.74, 3.86 | 2.98, 4.18 | 1.42, 2.12 | 19.8 20.7 11.5 | 1985 |
| 180 | 4.27, 2.65 | 3.78, 2.39 | 2.40, 2.13 | 16.6 14.8 11.4 | 1386 |
| 184 | 4.87, 2.79 | 5.30, 2.23 | 1.80, 2.50 | 18.2 17.9 13.3 | 1452 |
| 188 | 5.83, 2.77 | 6.54, 2.91 | 2.13, 1.40 | 20.1 21.8 7.4 | 1238 |
| 192 | 5.76, 3.33 | 6.82, 3.87 | 2.94, 1.00 | 21.1 24.0 8.3 | 1345 |
| 196 | 6.90, 2.92 | 7.88, 4.50 | 3.82, 1.07 | 22.6 26.7 11.4 | 1304 |
| 200 | 8.15, 4.25 | 7.65, 7.56 | 4.39, 1.71 | 26.8 31.9 14.5 | 1983 |
| 204 | 8.55, 5.52 | 6.14, 6.49 | 4.29, 1.87 | 29.2 28.8 14.6 | 2157 |
| 208 | 10.02, 8.01 | 7.81, 8.13 | 4.78, 2.20 | 34.3 33.0 16.6 | 2606 |
| 212 | 8.22, 14.07 | 8.01, 13.00 | 4.75, 2.67 | 42.4 40.9 17.6 | 4000 |
| 216 | -2.27, 14.10 | -2.34, 15.11 | 4.42, 2.52 | 51.4 52.4 16.5 | 5812 |
| 220 | -2.35, 6.68 | -3.95, 8.90 | 4.69, 2.67 | 44.8 51.9 17.5 | 4959 |
| 224 | -0.15, 5.53 | -4.20, 5.32 | 4.75, 2.09 | 33.1 54.8 16.2 | 4220 |
| 228 | -0.14, 4.71 | -2.39, 2.97 | 5.93, 1.86 | 30.8 48.1 18.8 | 3529 |
| 232 | 1.13, 3.60 | -0.75, 2.04 | 7.32, 2.22 | 20.7 30.5 22.5 | 2686 |
| 236 | 2.82, 3.67 | 0.68, 1.68 | 9.20, 3.24 | 18.7 11.4 27.2 | 2204 |
| 240 | 4.14, 5.12 | 2.16, 1.75 | 11.78, 6.06 | 24.2 9.2 33.6 | 2532 |
| 244 | 4.96, 7.78 | 3.65, 2.57 | 12.96, 13.82 | 31.5 15.1 42.8 | 3913 |
| 248 | 1.92, 11.05 | 4.57, 4.15 | 2.19, 20.71 | 40.9 21.5 52.6 | 6340 |
| 252 | -3.41, 10.47 | 5.07, 6.76 | -6.54, 13.51 | 51.0 29.0 59.1 | 7671 |
| 256 | -4.41, 6.40 | 2.43, 10.44 | -5.95, 8.06 | 54.4 39.1 58.9 | 7859 |
| 260 | -3.92, 4.60 | -3.04, 9.41 | -4.84, 5.57 | 54.7 49.3 57.6 | 7893 |
| 264 | -3.46, 3.78 | -3.92, 5.44 | -4.05, 4.68 | 54.1 53.1 55.3 | 7341 |
| 268 | -3.31, 2.63 | -3.09, 4.37 | -4.05, 3.50 | 58.9 49.8 59.5 | 6922 |
| 272 | -2.66, 1.90 | -3.35, 3.43 | -3.50, 2.31 | 58.9 54.7 63.0 | 6496 |
| 276 | -2.09, 1.62 | -3.08, 2.32 | -2.60, 1.60 | 55.2 59.1 62.0 | 5873 |
| 280 | -1.85, 1.38 | -2.65, 1.43 | -1.98, 1.56 | 55.1 65.1 54.4 | 5426 |
| 284 | -1.71, 0.97 | -2.01, 0.86 | -2.00, 1.22 | 61.1 68.6 60.3 | 5091 |
| 288 | -1.29, 0.58 | -1.44, 0.57 | -1.56, 0.70 | 65.8 69.2 66.4 | 4417 |
| 292 | -0.87, 0.40 | -0.99, 0.42 | -1.08, 0.47 | 64.9 67.1 66.4 | 3719 |
| 296 | -0.54, 0.31 | -0.64, 0.33 | -0.71, 0.35 | 60.4 62.6 62.9 | 3041 |
| 300 | -0.27, 0.25 | -0.35, 0.26 | -0.40, 0.28 | 51.5 54.7 55.9 | 2340 |
| 304 | -0.04, 0.21 | -0.11, 0.22 | -0.15, 0.23 | 35.3 40.8 43.3 | 1580 |
| 308 | 0.15, 0.18 | 0.10, 0.19 | 0.07, 0.20 | 16.9 21.4 24.1 | 915 |
| 312 | 0.32, 0.15 | 0.27, 0.16 | 0.25, 0.17 | 7.6 9.5 10.7 | 581 |
| 316 | 0.47, 0.14 | 0.43, 0.14 | 0.41, 0.15 | 3.6 4.4 4.9 | 423 |
| 320 | 0.60, 0.12 | 0.57, 0.13 | 0.55, 0.13 | 1.7 2.1 2.3 | 333 |
| 324 | 0.72, 0.11 | 0.69, 0.11 | 0.68, 0.12 | 0.7 0.9 1.0 | 274 |
| 328 | 0.83, 0.10 | 0.81, 0.10 | 0.80, 0.11 | 0.3 0.4 0.4 | 233 |
| 332 | 0.93, 0.09 | 0.91, 0.09 | 0.90, 0.09 | 0.1 0.1 0.1 | 201 |
| 336 | 1.02, 0.08 | 1.00, 0.08 | 0.99, 0.09 | 0.0 0.0 0.0 | 177 |
| 340 | 1.10, 0.08 | 1.08, 0.08 | 1.08, 0.08 | 0.1 0.1 0.1 | 158 |
| 344 | 1.18, 0.07 | 1.16, 0.07 | 1.16, 0.07 | 0.2 0.2 0.2 | 142 |
| 348 | 1.25, 0.06 | 1.23, 0.07 | 1.23, 0.07 | 0.3 0.3 0.3 | 128 |
| 352 | 1.32, 0.06 | 1.30, 0.06 | 1.30, 0.06 | 0.5 0.4 0.4 | 117 |
| 356 | 1.38, 0.06 | 1.36, 0.06 | 1.36, 0.06 | 0.7 0.6 0.6 | 108 |

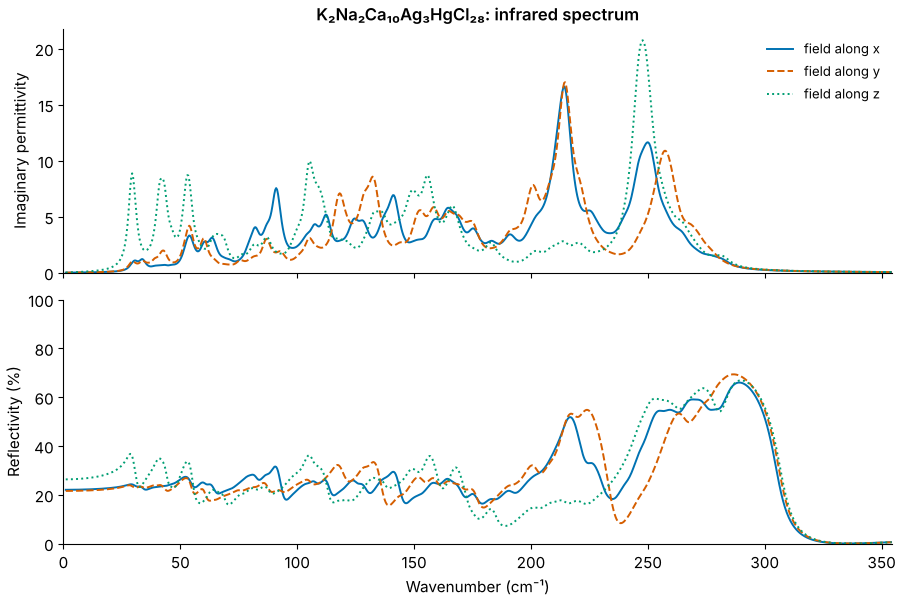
The imaginary permittivity (top) and the reflectivity at normal incidence (bottom) of polymorph F1 of K2Na2Ca10Ag3HgCl28, for light polarised along each Cartesian axis. Each line has an assumed width of 3 cm⁻¹ plus 2% of its frequency.

Without damping, the widest bands of negative permittivity are 282–305 cm⁻¹ along x; 277–306 cm⁻¹ along y; 282–307 cm⁻¹ along z.

## Error bars

The whole strength is 8479 ± 1 km/mol per formula unit. Worked out again, it changes by 0.1 with the field's response from the other k-mesh.

The error bars are numerical, and rounded up. They leave out the functional's own error, which is usually the larger, and all effects of temperature.

## Limits

Widths are assumed. Overtones, combinations, free carriers and the shifts that a powder's grains cause are left out.
